# Molecular dynamics: survival, melting and thermal motion: Er3Bi8Sb, polymorph F1

Er3Bi8Sb is treated as an alloy, with no charges.

Classical molecular dynamics in a learned interatomic potential, by velocity Verlet with stochastic rescaling of the velocities and of the cell, which sample the constant-temperature, constant-pressure ensemble. It asks whether the structure survives heat, where it melts, and how its atoms move. The nuclei are classical, which overstates the heat capacity and the expansion of light or stiffly bound atoms near room temperature, and understates their motion. The potential has no explicit electrons. The runs last tens of picoseconds in small boxes, so surviving them shows that nothing happens quickly, and says nothing of slow decomposition.

Polymorph F1 has several orderings. Only F1-1 was run, and it stands for orderings that have 81% of the weight at 300 K. No run is long enough for the orderings to come to equilibrium, so each keeps the one that it began with unless atoms are seen to move.

## The box

Relaxed again in the learned potential, the cell has 24 atoms, with a = 4.262, b = 10.308 and c = 16.721 Å, α = 97.0°, β = 97.3° and γ = 90.0°. Its volume is 30.127 Å³ per atom, 2.1% less than in r²SCAN+rVV10. This is the smallest cell with its shortest edges, and all directions below refer to it.

| Atom | Element | x | y | z |
| --- | --- | --- | --- | --- |
| 1 | Sb | 0.8765 | 0.8911 | 0.7529 |
| 2 | Sb | 0.3275 | 0.2051 | 0.6549 |
| 3 | Er | 0.5330 | 0.9774 | 0.0660 |
| 4 | Er | 0.4154 | 0.7275 | 0.8307 |
| 5 | Er | 0.8929 | 0.1993 | 0.7858 |
| 6 | Er | 0.7885 | 0.3686 | 0.5770 |
| 7 | Er | 0.3110 | 0.8969 | 0.6220 |
| 8 | Er | 0.6709 | 0.1186 | 0.3417 |
| 9 | Bi | 0.8855 | 0.5022 | 0.7711 |
| 10 | Bi | 0.4428 | 0.0475 | 0.8856 |
| 11 | Bi | 0.5298 | 0.6262 | 0.0596 |
| 12 | Bi | 0.6177 | 0.8024 | 0.2354 |
| 13 | Bi | 0.0008 | 0.2072 | 0.0016 |
| 14 | Bi | 0.9865 | 0.7915 | 0.9730 |
| 15 | Bi | 0.4458 | 0.4116 | 0.8915 |
| 16 | Bi | 0.5862 | 0.2942 | 0.1723 |
| 17 | Bi | 0.1021 | 0.5490 | 0.2043 |
| 18 | Bi | 0.6741 | 0.4696 | 0.3483 |
| 19 | Bi | 0.7581 | 0.6847 | 0.5161 |
| 20 | Bi | 0.2174 | 0.3043 | 0.4349 |
| 21 | Bi | 0.2031 | 0.8890 | 0.4063 |
| 22 | Bi | 0.1019 | 0.0485 | 0.2038 |
| 23 | Bi | 0.7611 | 0.0487 | 0.5222 |
| 24 | Bi | 0.3183 | 0.5940 | 0.6366 |

It was repeated 4×2×2 times, which gives 384 atoms and a box 16.9 Å wide at its narrowest. The time step was 3 fs, set by the lightest atom.

## Heating until it flows

Three independent runs began at 100 K and were heated at 20 K/ps at zero pressure, with the cell free to change size and shape. The first run's table has every element. Each row is a mean over 2 ps. An element's order is the projection of its 20 strongest Bragg amplitudes on those of the crystal at rest, Re Σ F(hkl) F₀(hkl)* / Σ |F₀(hkl)|². Vibration lowers it gently, and melting takes it to 0. Its move is the mean squared shift, in Å², of its atoms' mean positions since two rows before. The order counts as lost from where its mean over the atoms stays under 0.25, which sliding layers or turning groups can bring about too. The box flows from where every element's move stays over 1.5 Å².

| T (K) | Enthalpy (meV/atom) | V (Å³/atom) | Sb order | Er order | Bi order | Mean order | Sb move | Er move | Bi move |
| --- | --- | --- | --- | --- | --- | --- | --- | --- | --- |
| 120 | 0.0 | 30.293 | 0.99 | 0.99 | 0.98 | 0.98 | 0.00 | 0.00 | 0.00 |
| 160 | 9.6 | 30.368 | 0.99 | 0.98 | 0.98 | 0.98 | 0.00 | 0.00 | 0.01 |
| 199 | 19.5 | 30.359 | 0.99 | 0.98 | 0.97 | 0.97 | 0.00 | 0.00 | 0.00 |
| 239 | 30.9 | 30.446 | 0.99 | 0.98 | 0.96 | 0.97 | 0.00 | 0.00 | 0.01 |
| 279 | 40.5 | 30.533 | 0.99 | 0.97 | 0.95 | 0.96 | 0.00 | 0.00 | 0.01 |
| 319 | 52.0 | 30.576 | 0.98 | 0.96 | 0.95 | 0.95 | 0.00 | 0.00 | 0.01 |
| 358 | 63.5 | 30.613 | 0.98 | 0.96 | 0.93 | 0.94 | 0.01 | 0.01 | 0.01 |
| 398 | 72.6 | 30.706 | 0.98 | 0.96 | 0.93 | 0.94 | 0.01 | 0.00 | 0.01 |
| 438 | 83.3 | 30.775 | 0.98 | 0.96 | 0.93 | 0.94 | 0.00 | 0.00 | 0.01 |
| 478 | 92.0 | 30.737 | 0.98 | 0.96 | 0.93 | 0.94 | 0.00 | 0.00 | 0.01 |
| 518 | 108.6 | 30.869 | 0.98 | 0.95 | 0.91 | 0.93 | 0.00 | 0.00 | 0.02 |
| 557 | 112.8 | 30.926 | 0.98 | 0.95 | 0.91 | 0.93 | 0.00 | 0.00 | 0.01 |
| 597 | 128.9 | 31.003 | 0.98 | 0.94 | 0.90 | 0.92 | 0.00 | 0.01 | 0.02 |
| 637 | 143.5 | 31.121 | 0.97 | 0.94 | 0.88 | 0.90 | 0.00 | 0.01 | 0.03 |
| 677 | 152.0 | 31.143 | 0.97 | 0.93 | 0.87 | 0.89 | 0.00 | 0.01 | 0.07 |
| 716 | 167.9 | 31.248 | 0.97 | 0.93 | 0.86 | 0.89 | 0.00 | 0.01 | 0.04 |
| 756 | 181.8 | 31.261 | 0.96 | 0.92 | 0.85 | 0.88 | 0.01 | 0.01 | 0.10 |
| 796 | 197.4 | 31.459 | 0.96 | 0.91 | 0.84 | 0.87 | 0.01 | 0.01 | 0.04 |
| 836 | 200.6 | 31.494 | 0.96 | 0.90 | 0.83 | 0.86 | 0.00 | 0.01 | 0.10 |
| 876 | 214.5 | 31.467 | 0.95 | 0.90 | 0.80 | 0.84 | 0.01 | 0.02 | 0.13 |
| 915 | 226.3 | 31.540 | 0.95 | 0.89 | 0.78 | 0.82 | 0.02 | 0.02 | 0.11 |
| 955 | 243.9 | 31.654 | 0.95 | 0.89 | 0.75 | 0.80 | 0.01 | 0.02 | 0.22 |
| 995 | 253.7 | 31.764 | 0.94 | 0.87 | 0.71 | 0.77 | 0.03 | 0.04 | 0.50 |
| 1035 | 277.1 | 31.944 | 0.94 | 0.86 | 0.69 | 0.76 | 0.02 | 0.04 | 0.49 |
| 1074 | 295.2 | 32.060 | 0.93 | 0.85 | 0.66 | 0.73 | 0.01 | 0.03 | 0.71 |
| 1114 | 302.3 | 32.021 | 0.93 | 0.84 | 0.62 | 0.70 | 0.03 | 0.05 | 1.09 |
| 1154 | 332.7 | 32.407 | 0.92 | 0.81 | 0.58 | 0.66 | 0.03 | 0.07 | 1.52 |
| 1194 | 347.2 | 32.621 | 0.91 | 0.80 | 0.55 | 0.64 | 0.04 | 0.11 | 2.01 |
| 1234 | 356.8 | 32.585 | 0.91 | 0.78 | 0.53 | 0.62 | 0.06 | 0.16 | 2.92 |
| 1273 | 366.4 | 32.672 | 0.90 | 0.76 | 0.52 | 0.61 | 0.08 | 0.21 | 3.24 |
| 1313 | 391.2 | 33.070 | 0.84 | 0.69 | 0.44 | 0.54 | 0.21 | 0.31 | 3.62 |
| 1353 | 407.3 | 33.036 | 0.77 | 0.58 | 0.40 | 0.48 | 0.34 | 0.64 | 4.37 |
| 1393 | 441.8 | 33.658 | 0.81 | 0.60 | 0.34 | 0.44 | 0.18 | 0.41 | 3.88 |
| 1433 | 464.0 | 33.499 | 0.77 | 0.54 | 0.27 | 0.38 | 0.89 | 1.15 | 4.78 |
| 1472 | 487.4 | 33.882 | 0.67 | 0.37 | 0.17 | 0.26 | 0.95 | 1.91 | 6.07 |
| 1512 | 534.6 | 34.625 | 0.35 | 0.16 | 0.06 | 0.11 | 2.20 | 2.76 | 7.82 |
| 1552 | 551.5 | 34.585 | 0.12 | 0.03 | 0.01 | 0.02 | 4.59 | 4.40 | 9.99 |
| 1592 | 575.6 | 34.682 | 0.08 | 0.00 | -0.01 | 0.00 | 4.63 | 6.34 | 10.13 |
| 1631 | 595.5 | 34.852 | 0.02 | 0.01 | 0.00 | 0.00 | 6.58 | 8.34 | 11.78 |
| 1671 | 583.8 | 34.489 | 0.11 | 0.02 | 0.01 | 0.02 | 5.99 | 7.89 | 12.03 |
| 1711 | 593.1 | 34.842 | 0.05 | 0.01 | 0.00 | 0.00 | 6.04 | 7.06 | 11.12 |

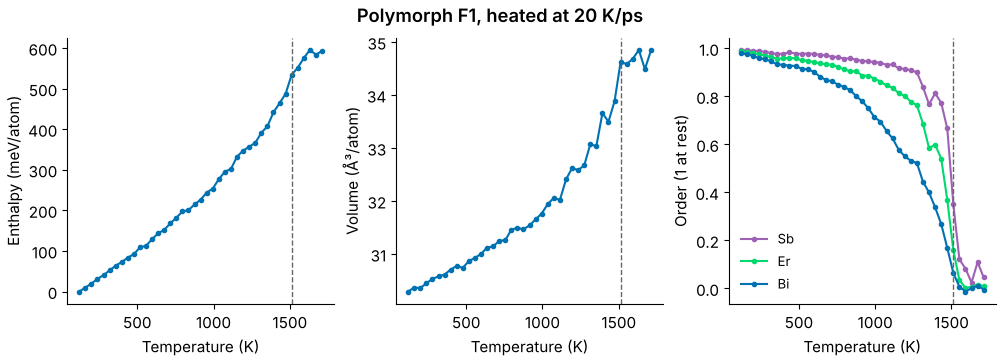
The enthalpy (from the first point), volume and each element's order as polymorph F1 is heated at 20 K/ps in the learned potential. The dashed line, at 1512 K, is where the order's mean over the atoms falls under 0.25 for good.

Heated at 20 K/ps, the crystal lost its order at about 1512 K and flowed from there. A perfect crystal with no surface superheats at this rate, so it would melt below where it flowed.

Another run, with the order's mean over the atoms, and the least move among the elements:

| T (K) | Enthalpy (meV/atom) | V (Å³/atom) | Mean order | Move |
| --- | --- | --- | --- | --- |
| 120 | 0.0 | 30.292 | 0.98 | 0.00 |
| 160 | 11.4 | 30.336 | 0.98 | 0.00 |
| 199 | 20.0 | 30.405 | 0.97 | 0.00 |
| 239 | 32.3 | 30.421 | 0.97 | 0.00 |
| 279 | 46.4 | 30.443 | 0.96 | 0.00 |
| 319 | 52.6 | 30.567 | 0.96 | 0.00 |
| 358 | 66.1 | 30.622 | 0.95 | 0.00 |
| 398 | 76.1 | 30.732 | 0.94 | 0.00 |
| 438 | 88.5 | 30.734 | 0.94 | 0.00 |
| 478 | 98.0 | 30.855 | 0.93 | 0.00 |
| 518 | 108.3 | 30.897 | 0.93 | 0.00 |
| 557 | 121.5 | 31.029 | 0.92 | 0.01 |
| 597 | 127.4 | 30.945 | 0.92 | 0.00 |
| 637 | 139.4 | 31.066 | 0.91 | 0.00 |
| 677 | 155.3 | 31.224 | 0.91 | 0.01 |
| 716 | 164.1 | 31.211 | 0.89 | 0.01 |
| 756 | 173.5 | 31.224 | 0.89 | 0.00 |
| 796 | 191.3 | 31.482 | 0.88 | 0.01 |
| 836 | 200.5 | 31.603 | 0.86 | 0.01 |
| 876 | 211.7 | 31.471 | 0.84 | 0.01 |
| 915 | 228.9 | 31.590 | 0.83 | 0.01 |
| 955 | 243.4 | 31.733 | 0.81 | 0.01 |
| 995 | 257.7 | 31.641 | 0.79 | 0.01 |
| 1035 | 262.8 | 31.670 | 0.77 | 0.01 |
| 1074 | 274.9 | 31.861 | 0.74 | 0.02 |
| 1114 | 298.9 | 32.015 | 0.71 | 0.05 |
| 1154 | 321.5 | 32.519 | 0.69 | 0.05 |
| 1194 | 342.1 | 32.438 | 0.67 | 0.14 |
| 1234 | 355.6 | 32.481 | 0.65 | 0.04 |
| 1273 | 371.1 | 32.693 | 0.61 | 0.08 |
| 1313 | 373.7 | 32.660 | 0.55 | 0.07 |
| 1353 | 409.9 | 32.903 | 0.53 | 0.06 |
| 1393 | 444.6 | 33.400 | 0.44 | 0.13 |
| 1433 | 475.5 | 33.915 | 0.34 | 0.42 |
| 1472 | 494.0 | 34.029 | 0.27 | 1.43 |
| 1512 | 545.2 | 34.676 | 0.12 | 3.14 |
| 1552 | 566.1 | 34.666 | 0.04 | 4.28 |
| 1592 | 575.4 | 34.796 | 0.02 | 6.28 |
| 1631 | 586.7 | 35.131 | 0.01 | 8.29 |
| 1671 | 605.9 | 35.438 | 0.00 | 9.08 |
| 1711 | 610.1 | 35.218 | -0.01 | 7.41 |

Another run, with the order's mean over the atoms, and the least move among the elements:

| T (K) | Enthalpy (meV/atom) | V (Å³/atom) | Mean order | Move |
| --- | --- | --- | --- | --- |
| 120 | 0.0 | 30.289 | 0.98 | 0.00 |
| 160 | 10.2 | 30.371 | 0.98 | 0.00 |
| 199 | 19.8 | 30.418 | 0.97 | 0.00 |
| 239 | 30.0 | 30.431 | 0.97 | 0.00 |
| 279 | 39.9 | 30.482 | 0.96 | 0.00 |
| 319 | 51.6 | 30.613 | 0.96 | 0.00 |
| 358 | 61.1 | 30.612 | 0.95 | 0.00 |
| 398 | 74.2 | 30.751 | 0.95 | 0.00 |
| 438 | 79.2 | 30.714 | 0.94 | 0.00 |
| 478 | 94.0 | 30.668 | 0.93 | 0.00 |
| 518 | 101.9 | 31.001 | 0.93 | 0.00 |
| 557 | 110.5 | 30.856 | 0.92 | 0.00 |
| 597 | 130.2 | 30.894 | 0.90 | 0.00 |
| 637 | 149.7 | 31.089 | 0.89 | 0.00 |
| 677 | 154.5 | 31.070 | 0.90 | 0.00 |
| 716 | 169.2 | 31.226 | 0.89 | 0.01 |
| 756 | 180.9 | 31.143 | 0.87 | 0.01 |
| 796 | 185.1 | 31.383 | 0.87 | 0.01 |
| 836 | 202.6 | 31.491 | 0.86 | 0.01 |
| 876 | 211.7 | 31.529 | 0.85 | 0.00 |
| 915 | 223.9 | 31.516 | 0.84 | 0.01 |
| 955 | 242.7 | 31.699 | 0.82 | 0.02 |
| 995 | 255.9 | 31.767 | 0.77 | 0.02 |
| 1035 | 273.8 | 31.878 | 0.76 | 0.02 |
| 1074 | 297.8 | 32.217 | 0.73 | 0.02 |
| 1114 | 301.5 | 32.168 | 0.72 | 0.03 |
| 1154 | 331.4 | 32.532 | 0.65 | 0.04 |
| 1194 | 333.0 | 32.463 | 0.68 | 0.04 |
| 1234 | 349.9 | 32.429 | 0.64 | 0.12 |
| 1273 | 368.4 | 32.687 | 0.61 | 0.09 |
| 1313 | 389.7 | 32.931 | 0.53 | 0.17 |
| 1353 | 422.0 | 33.355 | 0.41 | 0.55 |
| 1393 | 435.1 | 33.168 | 0.44 | 0.32 |
| 1433 | 478.6 | 33.751 | 0.33 | 0.77 |
| 1472 | 502.8 | 34.081 | 0.24 | 1.19 |
| 1512 | 533.1 | 34.291 | 0.12 | 2.77 |
| 1552 | 550.7 | 34.837 | 0.05 | 2.59 |
| 1592 | 570.0 | 34.702 | 0.01 | 5.09 |
| 1631 | 560.7 | 34.523 | -0.01 | 4.87 |
| 1671 | 589.0 | 34.798 | 0.01 | 4.99 |
| 1711 | 618.3 | 35.333 | 0.00 | 7.43 |
| 1751 | 611.3 | 35.433 | -0.01 | 9.96 |

Read in the same way, the runs give:

| Run | Order lost (K) | Flows (K) |
| --- | --- | --- |
| 1 | 1512 | 1512 |
| 2 | 1512 | 1512 |
| 3 | 1472 | 1512 |

Over 3 independent heating runs the order was lost at 1499 ± 20 K. That error is the runs' scatter, and leaves out the potential's own. It is the standard error of the mean, or half the step between rows if that is larger.

## The crystal beside its own melt

A second copy of the box was melted, and cooled to 1070 K. That melt and the crystal were each followed there for 8 ps at zero pressure. The enthalpy is from the crystal at rest. Errors are from five blocks, and are doubled, since blocks so short are correlated.

|  | Enthalpy (meV/atom) | V (Å³/atom) |
| --- | --- | --- |
| Crystal | 325.4 ± 8.6 | 32.269 ± 0.069 |
| Melt | 436.8 ± 4.5 | 32.966 ± 0.059 |

So the heat of melting at that temperature is 436.8 − 325.4 = 111 ± 10 meV per atom, and the volume changes by 32.966/32.269 − 1 = 2%. A melt that is thick at that temperature may not have had time to settle, which those errors leave out.

A surface takes away the barrier to melting, so such a melt was stacked on a slab of the crystal 66.3 Å thick, cut across the c axis where that leaves the least dipole. That gave 1152 atoms, 101.9 Å long, with two interfaces of 371 Å². Copies settled for 4 ps at each temperature and then ran for 40 ps at zero pressure. Melting takes up heat and freezing gives it out, so the enthalpy shows which side grows. The table has it in meV per atom, from the mean of each run's first three values.

| Time (ps) | 870 K | 980 K | 1090 K | 1190 K | 1300 K | 1410 K |
| --- | --- | --- | --- | --- | --- | --- |
| 1 | -2.4 | -2.8 | -1.8 | -1.5 | -4.5 | -8.0 |
| 3 | 0.4 | 2.4 | -0.5 | 1.2 | 3.3 | -2.8 |
| 5 | 2.1 | 0.4 | 2.3 | 0.3 | 1.1 | 10.8 |
| 7 | -0.5 | 5.5 | 9.1 | -4.2 | 5.6 | 21.6 |
| 9 | 0.2 | 3.7 | 8.2 | -0.1 | 7.5 | 11.6 |
| 11 | 1.7 | 7.8 | 9.7 | 11.0 | 12.8 | 19.2 |
| 13 | 2.6 | -0.7 | 12.3 | 15.9 | 15.2 | 22.8 |
| 15 | 0.4 | 2.6 | 10.5 | 7.2 | 20.5 | 27.7 |
| 17 | -3.6 | 2.7 | 10.3 | 0.0 | 32.6 | 40.7 |
| 19 | 1.1 | -0.3 | 9.8 | 7.6 | 29.4 | 37.3 |
| 21 | 2.5 | -1.5 | 15.5 | 14.0 | 28.7 | 39.9 |
| 23 | 0.1 | 6.0 | 14.1 | 7.2 | 26.2 | 48.0 |
| 25 | -0.4 | 5.6 | 12.7 | 10.6 | 34.6 | 35.2 |
| 27 | -1.1 | 4.9 | 15.3 | 23.7 | 36.7 | 43.3 |
| 29 | 3.6 | 8.3 | 8.1 | 20.4 | 35.3 | 46.7 |
| 31 | 1.9 | 9.3 | 11.9 | 12.9 | 36.0 | 43.1 |
| 33 | 1.2 | 4.4 | 7.4 | 19.8 | 35.3 | 47.9 |
| 35 | 6.9 | 1.5 | 9.0 | 20.4 | 39.6 | 40.7 |
| 37 | -1.0 | 3.9 | 8.4 | 21.5 | 38.3 | 45.2 |
| 39 | 1.7 | 7.7 | 9.2 | 18.1 | 36.9 | 47.8 |

The mean of the last three values, over the heat of melting of 111 meV per atom, is the run's rise, which is about the share of the box that melted between those times. It misses what melted sooner, so it can be small in a hot run whose slab has gone. Its error is from the scatter between successive values, taken 1.6 times since they are correlated. The table also gives the share of each element's atoms in the slab that ended within 1.5 Å of where they began, and the share of the melt's atoms within 0.7 Å of the crystal's lattice, carried on beyond its faces, at the start and at the end. A run melts if its rise is over 6% and over twice its error. If instead no element kept 30% of its places, its slab counts as gone, by melting while it settled, provided that a colder run melted. Otherwise it has only left its places, as sliding would do too. It grows if half the melt ends on the lattice, or if the enthalpy fell by 6% and the share on the lattice rose by 10 points, since a cold melt also gives out heat by relaxing.

| T (K) | Rise (%) | Sb kept (%) | Er kept (%) | Bi kept (%) | Melt on the lattice (%) | Verdict |
| --- | --- | --- | --- | --- | --- | --- |
| 870 | 2 ± 3 | 100 | 100 | 82 | 3 to 4 | steady |
| 980 | 4 ± 3 | 100 | 93 | 67 | 3 to 3 | steady |
| 1090 | 8 ± 3 | 100 | 93 | 56 | 3 to 2 | melts |
| 1190 | 18 ± 5 | 58 | 53 | 27 | 3 to 2 | melts |
| 1300 | 34 ± 3 | 2 | 2 | 2 | 2 to 2 | melts |
| 1410 | 40 ± 6 | 2 | 2 | 1 | 2 to 3 | melts |

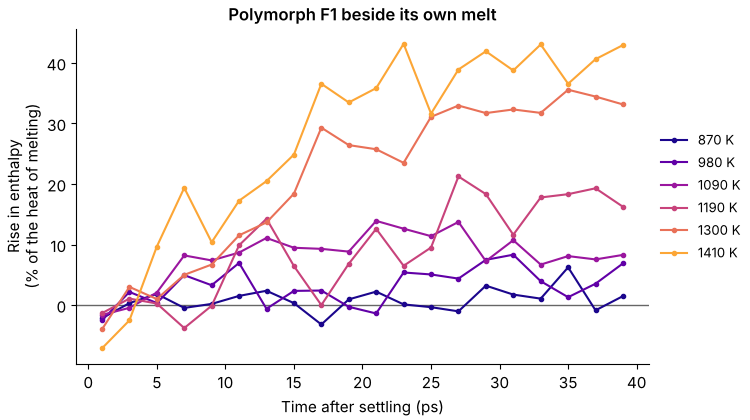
The enthalpy of a box of polymorph F1 and its melt against time, at 6 temperatures, from each run's start and as a share of the heat of melting. A rising line is melting, and a falling one is growth or a relaxing melt. A level line is a slab that neither melts nor grows, or one that has already gone.

Beside its own melt it melted from 1090 K, and at 980 K did not clearly melt in 40 ps. It was never seen to grow, so the melting point may be well below 1090 K, and below runs in which the slab stood. A complex crystal grows far more slowly than it melts, and a slab this thin can melt a little below the bulk. This is melting to a liquid of the same composition, and a real sample may first split into other compounds, which takes longer than any of these runs.

## Runs at fixed temperatures

Independent runs began from the crystal at rest. Each settled for 10 ps and was measured for 20 ps at zero pressure, and then ran for 20 ps in its mean cell with a weak thermostat, so that the vibrations are undisturbed. The temperatures were chosen from the runs above. The enthalpy is measured from the crystal at rest, and errors are from five blocks.

| T set (K) | T found (K) | Enthalpy (meV/atom) | V (Å³/atom) | a (Å) | b (Å) | c (Å) | α (°) | β (°) | γ (°) |
| --- | --- | --- | --- | --- | --- | --- | --- | --- | --- |
| 300 | 301 | 79.4 ± 0.3 | 30.554 ± 0.014 | 4.272 ± 0.005 | 10.358 ± 0.011 | 16.835 ± 0.016 | 96.99 ± 0.13 | 97.29 ± 0.07 | 89.90 ± 0.03 |
| 475 | 477 | 127.1 ± 0.5 | 30.775 ± 0.030 | 4.291 ± 0.002 | 10.379 ± 0.007 | 16.842 ± 0.035 | 97.03 ± 0.16 | 97.14 ± 0.10 | 89.83 ± 0.03 |
| 650 | 649 | 177.4 ± 1.1 | 31.145 ± 0.022 | 4.315 ± 0.006 | 10.416 ± 0.004 | 16.903 ± 0.027 | 97.10 ± 0.09 | 97.37 ± 0.11 | 90.19 ± 0.03 |
| 825 | 829 | 233.9 ± 2.6 | 31.449 ± 0.037 | 4.313 ± 0.004 | 10.472 ± 0.016 | 17.002 ± 0.023 | 97.66 ± 0.16 | 97.26 ± 0.09 | 90.01 ± 0.09 |
| 1000 | 998 | 295.9 ± 1.5 | 31.901 ± 0.059 | 4.326 ± 0.010 | 10.617 ± 0.029 | 16.984 ± 0.080 | 97.87 ± 0.30 | 97.56 ± 0.17 | 90.16 ± 0.09 |

A run that is still changing shows a drift. These are successive tenths of each measured stretch, as the enthalpy in meV per atom and V in Å³ per atom.

| Tenth | 300 K | 475 K | 650 K | 825 K | 1000 K |
| --- | --- | --- | --- | --- | --- |
| 1 | 79.2, 30.525 | 127.5, 30.834 | 181.2, 31.058 | 235.5, 31.249 | 304.0, 32.162 |
| 2 | 80.7, 30.490 | 130.3, 30.875 | 176.6, 31.128 | 237.3, 31.430 | 293.7, 32.068 |
| 3 | 80.0, 30.562 | 125.1, 30.768 | 183.1, 31.237 | 247.1, 31.560 | 298.4, 31.864 |
| 4 | 77.5, 30.526 | 129.0, 30.732 | 175.8, 31.196 | 238.6, 31.535 | 283.4, 31.703 |
| 5 | 78.9, 30.631 | 127.6, 30.748 | 172.7, 31.138 | 228.3, 31.333 | 295.6, 31.862 |
| 6 | 78.8, 30.519 | 124.4, 30.628 | 174.4, 31.120 | 234.9, 31.535 | 292.5, 31.742 |
| 7 | 79.9, 30.630 | 126.0, 30.837 | 173.6, 31.086 | 229.1, 31.384 | 298.7, 31.895 |
| 8 | 80.9, 30.555 | 127.4, 30.828 | 180.3, 31.152 | 233.6, 31.445 | 297.2, 31.915 |
| 9 | 80.3, 30.496 | 127.3, 30.730 | 178.1, 31.108 | 227.5, 31.487 | 296.7, 31.947 |
| 10 | 77.3, 30.609 | 126.6, 30.772 | 178.6, 31.231 | 227.5, 31.537 | 298.9, 31.850 |

Straight lines were put through the runs at 300, 475 and 650 K. They take the two coldest runs, and further ones for as long as the framework stands, no element diffuses and the relaxed frame stays within 3 meV per atom of the coldest's (below). A line's slope is Σ (T − T̄) y / Σ (T − T̄)², where T is the temperature found and Σ (T − T̄)² = 60555 K². With y = ln V, the volume's expansion is 3.331/60555 = 55 ± 8 × 10⁻⁶/K. The same for a, b and c gives 29 ± 5, 16 ± 3 and 12 ± 5 × 10⁻⁶/K. With y the enthalpy in meV, the heat capacity is 17064/60555 = 0.2818 meV/K per atom, or 3.27 ± 0.07 k. The errors are from the blocks' errors, or from the points' scatter about the line where that is larger. These are means over that range with classical nuclei, and a classical harmonic crystal has exactly 3 k.

## Whether it survives

The last frame of each run was relaxed at 0 K, cell and all. A crystal that only vibrated returns to its starting energy, one that gathered defects ends above it, and an end below it is a lower structure or distortion that this box can hold. The framework counts as standing if the order's mean over the atoms is over 0.2 and some element's is over 0.3.

| T (K) | Sb order | Er order | Bi order | Mean order | Relaxed energy (meV/atom) | Relaxed V (Å³/atom) | Atoms off their sites |
| --- | --- | --- | --- | --- | --- | --- | --- |
| 300 | 0.99 | 0.97 | 0.96 | 0.96 | 0.0 | 30.130 | 0 |
| 475 | 0.98 | 0.96 | 0.93 | 0.94 | 0.0 | 30.133 | 0 |
| 650 | 0.97 | 0.93 | 0.88 | 0.90 | 0.0 | 30.129 | 0 |
| 825 | 0.95 | 0.90 | 0.78 | 0.83 | 3.0 | 30.183 | 5 Bi |
| 1000 | 0.94 | 0.86 | 0.66 | 0.74 | 9.2 | 30.149 | 29 Bi |

The framework stood for 50 ps at 300, 475, 650, 825 and 1000 K. Relaxed at 0 K, the last frame from 300, 475 and 650 K returned to the starting structure. That from 1000 K ended 9.2 meV per atom above the starting structure, with 29 atoms more than 0.7 Å from any starting site of their element, and 825 K gave a higher state too. Bi diffused through the standing framework at 1000 K, with D = 3.3 × 10⁻⁶ cm²/s at 1000 K. Bi changed place at 825 K without travelling far, whether by hops, by groups that turn or by a part that slid.

## Thermal motion

The atoms' paths were followed over the last 40 ps of each run.

The mean squared displacement of Sb, in Å²:

| Time (ps) | 300 K | 475 K | 650 K | 825 K | 1000 K |
| --- | --- | --- | --- | --- | --- |
| 0.05 | 0.015 | 0.023 | 0.032 | 0.041 | 0.049 |
| 0.10 | 0.043 | 0.068 | 0.096 | 0.125 | 0.149 |
| 0.15 | 0.060 | 0.097 | 0.139 | 0.184 | 0.226 |
| 0.26 | 0.056 | 0.094 | 0.140 | 0.196 | 0.258 |
| 0.46 | 0.053 | 0.086 | 0.137 | 0.197 | 0.272 |
| 0.77 | 0.058 | 0.088 | 0.145 | 0.200 | 0.282 |
| 1.33 | 0.063 | 0.094 | 0.152 | 0.200 | 0.283 |
| 2.29 | 0.061 | 0.091 | 0.154 | 0.205 | 0.305 |
| 3.98 | 0.054 | 0.086 | 0.129 | 0.189 | 0.291 |
| 6.02 | 0.055 | 0.088 | 0.154 | 0.195 | 0.283 |
| 8.01 | 0.060 | 0.091 | 0.143 | 0.197 | 0.314 |
| 10.00 | 0.051 | 0.090 | 0.144 | 0.207 | 0.297 |
| 11.98 | 0.061 | 0.088 | 0.145 | 0.189 | 0.310 |
| 13.97 | 0.057 | 0.083 | 0.145 | 0.196 | 0.289 |
| 16.01 | 0.051 | 0.090 | 0.151 | 0.210 | 0.290 |

The mean squared displacement of Er, in Å²:

| Time (ps) | 300 K | 475 K | 650 K | 825 K | 1000 K |
| --- | --- | --- | --- | --- | --- |
| 0.05 | 0.011 | 0.017 | 0.024 | 0.031 | 0.037 |
| 0.10 | 0.035 | 0.057 | 0.078 | 0.103 | 0.123 |
| 0.15 | 0.058 | 0.094 | 0.132 | 0.175 | 0.213 |
| 0.26 | 0.073 | 0.119 | 0.175 | 0.242 | 0.308 |
| 0.46 | 0.072 | 0.118 | 0.181 | 0.262 | 0.362 |
| 0.77 | 0.068 | 0.106 | 0.171 | 0.244 | 0.356 |
| 1.33 | 0.064 | 0.100 | 0.165 | 0.240 | 0.368 |
| 2.29 | 0.067 | 0.103 | 0.169 | 0.244 | 0.387 |
| 3.98 | 0.063 | 0.101 | 0.151 | 0.235 | 0.376 |
| 6.02 | 0.064 | 0.102 | 0.170 | 0.237 | 0.372 |
| 8.01 | 0.065 | 0.103 | 0.160 | 0.236 | 0.403 |
| 10.00 | 0.060 | 0.100 | 0.164 | 0.240 | 0.390 |
| 11.98 | 0.066 | 0.102 | 0.165 | 0.233 | 0.399 |
| 13.97 | 0.066 | 0.102 | 0.166 | 0.240 | 0.387 |
| 16.01 | 0.062 | 0.104 | 0.171 | 0.247 | 0.376 |

The mean squared displacement of Bi, in Å²:

| Time (ps) | 300 K | 475 K | 650 K | 825 K | 1000 K |
| --- | --- | --- | --- | --- | --- |
| 0.05 | 0.009 | 0.014 | 0.020 | 0.026 | 0.031 |
| 0.10 | 0.032 | 0.051 | 0.071 | 0.092 | 0.110 |
| 0.15 | 0.061 | 0.097 | 0.135 | 0.177 | 0.214 |
| 0.26 | 0.108 | 0.172 | 0.247 | 0.330 | 0.409 |
| 0.46 | 0.137 | 0.219 | 0.336 | 0.478 | 0.649 |
| 0.77 | 0.119 | 0.195 | 0.332 | 0.529 | 0.832 |
| 1.33 | 0.108 | 0.178 | 0.294 | 0.513 | 0.976 |
| 2.29 | 0.122 | 0.189 | 0.317 | 0.563 | 1.229 |
| 3.98 | 0.108 | 0.179 | 0.295 | 0.611 | 1.620 |
| 6.02 | 0.115 | 0.186 | 0.314 | 0.695 | 2.022 |
| 8.01 | 0.109 | 0.180 | 0.300 | 0.793 | 2.439 |
| 10.00 | 0.106 | 0.176 | 0.309 | 0.882 | 2.833 |
| 11.98 | 0.117 | 0.181 | 0.312 | 0.952 | 3.245 |
| 13.97 | 0.108 | 0.186 | 0.300 | 1.015 | 3.605 |
| 16.01 | 0.114 | 0.186 | 0.316 | 1.073 | 3.991 |

U is the variance of an atom's position along one direction, for the atoms that kept to one site, with their mean position over each picosecond within 1 Å of it, and B = 8π²U is the thermal factor that diffraction would measure. Their errors are from the scatter among copies of one site, and from how far the run was off its temperature, and are doubled, since the copies don't move independently. The counts and the furthest move compare an atom's mean position in the last picosecond with that in the first, so they leave out vibration and fast turning. D is a sixth of the slope of the mean squared displacement, between a tenth and four tenths of the run. It is resolved if it's over three times its error, from resampling the atoms, and ten atoms went beyond 2 Å, or if it's over twice its error and five went beyond 6 Å. The element then diffuses if two went beyond 6 Å, and otherwise D is an upper limit. Short of that, it changes place if any atom went beyond 2 Å, and strays if over a quarter of its atoms didn't keep to one site. Otherwise it vibrates, off its site if half its atoms ended over 0.5 Å from any.

| T (K) | Element | Atoms | Kept one site | Median from a site (Å) | U (Å²) | B (Å²) | Over 2 Å | Over 6 Å | Furthest (Å) | D (cm²/s) | Verdict |
| --- | --- | --- | --- | --- | --- | --- | --- | --- | --- | --- | --- |
| 300 | Sb | 32 | 32 | 0.03 | 0.0093 ± 0.0003 | 0.73 ± 0.02 | 0 | 0 | 0.1 | not resolved | vibrates |
| 300 | Er | 96 | 96 | 0.04 | 0.0106 ± 0.0001 | 0.84 ± 0.01 | 0 | 0 | 0.2 | not resolved | vibrates |
| 300 | Bi | 256 | 256 | 0.05 | 0.0185 ± 0.0002 | 1.46 ± 0.02 | 0 | 0 | 0.3 | not resolved | vibrates |
| 475 | Sb | 32 | 32 | 0.06 | 0.0145 ± 0.0003 | 1.14 ± 0.03 | 0 | 0 | 0.1 | not resolved | vibrates |
| 475 | Er | 96 | 96 | 0.06 | 0.0168 ± 0.0002 | 1.33 ± 0.02 | 0 | 0 | 0.3 | not resolved | vibrates |
| 475 | Bi | 256 | 254 | 0.09 | 0.0298 ± 0.0004 | 2.35 ± 0.03 | 0 | 0 | 0.5 | not resolved | vibrates |
| 650 | Sb | 32 | 32 | 0.06 | 0.0240 ± 0.0005 | 1.89 ± 0.04 | 0 | 0 | 0.2 | not resolved | vibrates |
| 650 | Er | 96 | 96 | 0.07 | 0.0271 ± 0.0003 | 2.14 ± 0.02 | 0 | 0 | 0.3 | not resolved | vibrates |
| 650 | Bi | 256 | 239 | 0.12 | 0.0457 ± 0.0006 | 3.61 ± 0.05 | 0 | 0 | 0.7 | not resolved | vibrates |
| 825 | Sb | 32 | 32 | 0.12 | 0.0332 ± 0.0006 | 2.62 ± 0.05 | 0 | 0 | 0.3 | not resolved | vibrates |
| 825 | Er | 96 | 96 | 0.14 | 0.0395 ± 0.0006 | 3.12 ± 0.05 | 0 | 0 | 0.6 | not resolved | vibrates |
| 825 | Bi | 256 | 195 | 0.20 | 0.0613 ± 0.0010 | 4.84 ± 0.08 | 23 | 0 | 5.2 | at most 6.50e-7 ± 1.42e-7 | changes place |
| 1000 | Sb | 32 | 32 | 0.16 | 0.0491 ± 0.0009 | 3.88 ± 0.07 | 0 | 0 | 0.4 | not resolved | vibrates |
| 1000 | Er | 96 | 88 | 0.16 | 0.0592 ± 0.0012 | 4.67 ± 0.09 | 0 | 0 | 0.8 | not resolved | vibrates |
| 1000 | Bi | 256 | 143 | 0.30 | 0.0822 ± 0.0014 | 6.49 ± 0.11 | 75 | 15 | 9.9 | 3.30e-6 ± 3.90e-7 | diffuses |

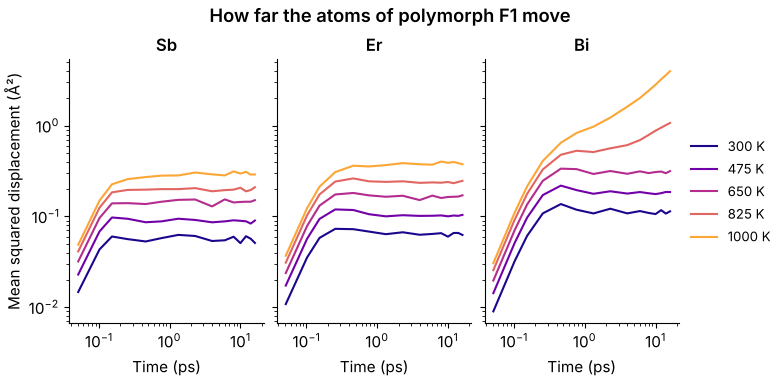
Each element's mean squared displacement against time in polymorph F1, with no defects put in. A level line is bounded motion, such as vibration or a group's turning, and one that keeps rising is hopping, diffusion or the sliding of layers or chains.

## Radial distributions

g(r) is the density of one element's atoms at a distance r from another's, over their mean density. It was gathered in the mean cell in steps of 0.05 Å, and is printed in steps of 0.1 Å from the first that isn't empty.

At 300 K:

| r (Å) | Sb–Sb | Sb–Er | Sb–Bi | Er–Er | Er–Bi | Bi–Bi |
| --- | --- | --- | --- | --- | --- | --- |
| 2.75 | 0 | 0.01 | 0 | 0 | 0 | 0 |
| 2.85 | 0 | 0.65 | 0 | 0 | 0 | 0 |
| 2.95 | 0 | 7.07 | 0 | 0 | 0.24 | 0.17 |
| 3.05 | 0 | 19.27 | 0.09 | 0 | 2.26 | 1.20 |
| 3.15 | 0 | 16.05 | 0.62 | 0 | 5.63 | 2.71 |
| 3.25 | 0 | 6.11 | 1.60 | 0 | 5.83 | 3.12 |
| 3.35 | 0 | 1.24 | 1.98 | 0 | 4.07 | 2.64 |
| 3.45 | 0 | 0.19 | 1.38 | 0 | 2.93 | 2.05 |
| 3.55 | 0 | 0.02 | 0.64 | 0 | 2.02 | 1.61 |
| 3.65 | 0 | 0 | 0.25 | 0.01 | 1.28 | 1.35 |
| 3.75 | 0 | 0 | 0.45 | 0.04 | 0.70 | 1.26 |
| 3.85 | 0.02 | 0 | 1.23 | 0.25 | 0.34 | 1.00 |
| 3.95 | 0.26 | 0 | 2.23 | 0.88 | 0.24 | 0.86 |
| 4.05 | 2.23 | 0 | 2.87 | 2.00 | 0.21 | 0.84 |
| 4.15 | 8.70 | 0 | 2.27 | 3.22 | 0.19 | 1.23 |
| 4.25 | 17.42 | 0 | 1.65 | 4.79 | 0.17 | 1.50 |
| 4.35 | 18.61 | 0 | 1.19 | 4.70 | 0.15 | 1.41 |
| 4.45 | 10.81 | 0 | 0.68 | 3.13 | 0.17 | 1.07 |
| 4.55 | 3.70 | 0 | 0.27 | 1.92 | 0.14 | 0.77 |
| 4.65 | 0.73 | 0 | 0.12 | 0.98 | 0.09 | 0.66 |
| 4.75 | 0.13 | 0 | 0.13 | 0.45 | 0.03 | 0.71 |
| 4.85 | 0 | 0 | 0.29 | 0.21 | 0.01 | 0.77 |
| 4.95 | 0 | 0.03 | 0.36 | 0.05 | 0.02 | 0.79 |
| 5.05 | 0 | 0.21 | 0.31 | 0.01 | 0.08 | 0.81 |
| 5.15 | 0 | 0.94 | 0.19 | 0.04 | 0.36 | 0.84 |
| 5.25 | 0 | 1.91 | 0.09 | 0.25 | 0.92 | 0.86 |
| 5.35 | 0 | 2.37 | 0.02 | 0.96 | 1.64 | 0.81 |
| 5.45 | 0 | 2.01 | 0.02 | 1.65 | 2.14 | 0.77 |
| 5.55 | 0 | 2.18 | 0.10 | 1.55 | 2.13 | 0.81 |
| 5.65 | 0 | 2.14 | 0.44 | 1.81 | 1.69 | 0.93 |
| 5.75 | 0 | 1.89 | 1.19 | 3.01 | 1.22 | 0.94 |
| 5.85 | 0 | 1.63 | 2.11 | 3.82 | 0.85 | 0.92 |
| 5.95 | 0 | 1.30 | 2.83 | 3.23 | 0.60 | 0.97 |

At 475 K:

| r (Å) | Sb–Sb | Sb–Er | Sb–Bi | Er–Er | Er–Bi | Bi–Bi |
| --- | --- | --- | --- | --- | --- | --- |
| 2.75 | 0 | 0.09 | 0 | 0 | 0 | 0 |
| 2.85 | 0 | 1.55 | 0 | 0 | 0.04 | 0.03 |
| 2.95 | 0 | 8.48 | 0.05 | 0 | 0.63 | 0.34 |
| 3.05 | 0 | 15.72 | 0.24 | 0 | 2.53 | 1.34 |
| 3.15 | 0 | 14.45 | 0.70 | 0 | 4.95 | 2.41 |
| 3.25 | 0 | 7.25 | 1.34 | 0 | 5.35 | 2.87 |
| 3.35 | 0 | 2.49 | 1.43 | 0 | 4.08 | 2.58 |
| 3.45 | 0 | 0.59 | 1.33 | 0 | 2.93 | 2.09 |
| 3.55 | 0 | 0.09 | 0.87 | 0.01 | 1.97 | 1.65 |
| 3.65 | 0.03 | 0.03 | 0.59 | 0.02 | 1.29 | 1.42 |
| 3.75 | 0 | 0 | 0.76 | 0.12 | 0.85 | 1.27 |
| 3.85 | 0.05 | 0 | 1.31 | 0.38 | 0.52 | 1.09 |
| 3.95 | 0.93 | 0 | 2.20 | 0.97 | 0.36 | 0.96 |
| 4.05 | 3.17 | 0 | 2.47 | 1.84 | 0.24 | 1.00 |
| 4.15 | 8.02 | 0 | 2.21 | 3.20 | 0.19 | 1.14 |
| 4.25 | 13.72 | 0 | 1.66 | 4.20 | 0.18 | 1.24 |
| 4.35 | 15.16 | 0 | 1.08 | 4.19 | 0.19 | 1.28 |
| 4.45 | 11.99 | 0 | 0.73 | 3.37 | 0.15 | 1.13 |
| 4.55 | 6.56 | 0 | 0.37 | 2.14 | 0.13 | 0.90 |
| 4.65 | 2.26 | 0 | 0.20 | 1.25 | 0.10 | 0.79 |
| 4.75 | 0.53 | 0 | 0.18 | 0.56 | 0.05 | 0.75 |
| 4.85 | 0.03 | 0.01 | 0.23 | 0.28 | 0.03 | 0.75 |
| 4.95 | 0.02 | 0.11 | 0.28 | 0.12 | 0.07 | 0.81 |
| 5.05 | 0 | 0.37 | 0.28 | 0.06 | 0.20 | 0.81 |
| 5.15 | 0 | 0.89 | 0.20 | 0.12 | 0.47 | 0.78 |
| 5.25 | 0 | 1.61 | 0.14 | 0.39 | 0.92 | 0.80 |
| 5.35 | 0 | 1.86 | 0.08 | 0.97 | 1.43 | 0.81 |
| 5.45 | 0 | 2.30 | 0.07 | 1.32 | 1.84 | 0.81 |
| 5.55 | 0 | 2.10 | 0.17 | 1.57 | 1.90 | 0.80 |
| 5.65 | 0 | 2.12 | 0.57 | 1.93 | 1.66 | 0.90 |
| 5.75 | 0 | 1.92 | 1.23 | 2.80 | 1.31 | 0.92 |
| 5.85 | 0 | 1.74 | 2.01 | 3.27 | 0.99 | 0.98 |
| 5.95 | 0 | 1.30 | 2.54 | 3.12 | 0.76 | 0.99 |

At 650 K:

| r (Å) | Sb–Sb | Sb–Er | Sb–Bi | Er–Er | Er–Bi | Bi–Bi |
| --- | --- | --- | --- | --- | --- | --- |
| 2.65 | 0 | 0.01 | 0 | 0 | 0 | 0 |
| 2.75 | 0 | 0.33 | 0 | 0 | 0.01 | 0.01 |
| 2.85 | 0 | 2.50 | 0.03 | 0 | 0.13 | 0.09 |
| 2.95 | 0 | 8.48 | 0.08 | 0 | 0.87 | 0.53 |
| 3.05 | 0 | 14.01 | 0.35 | 0 | 2.66 | 1.42 |
| 3.15 | 0 | 12.63 | 0.70 | 0 | 4.40 | 2.29 |
| 3.25 | 0 | 7.59 | 1.14 | 0 | 4.82 | 2.51 |
| 3.35 | 0 | 3.67 | 1.21 | 0 | 4.14 | 2.43 |
| 3.45 | 0 | 1.28 | 1.19 | 0 | 2.95 | 2.02 |
| 3.55 | 0 | 0.42 | 1.00 | 0.01 | 1.96 | 1.68 |
| 3.65 | 0.06 | 0.09 | 0.88 | 0.08 | 1.37 | 1.51 |
| 3.75 | 0.03 | 0.03 | 0.95 | 0.21 | 0.93 | 1.25 |
| 3.85 | 0.33 | 0 | 1.47 | 0.58 | 0.61 | 1.16 |
| 3.95 | 1.21 | 0 | 1.88 | 1.03 | 0.46 | 1.06 |
| 4.05 | 3.78 | 0 | 2.21 | 1.96 | 0.33 | 1.07 |
| 4.15 | 7.49 | 0 | 1.96 | 2.87 | 0.25 | 1.11 |
| 4.25 | 11.44 | 0 | 1.65 | 3.54 | 0.21 | 1.19 |
| 4.35 | 13.06 | 0 | 1.29 | 3.86 | 0.17 | 1.22 |
| 4.45 | 11.59 | 0 | 0.80 | 3.25 | 0.15 | 1.16 |
| 4.55 | 7.54 | 0 | 0.50 | 2.42 | 0.13 | 0.99 |
| 4.65 | 3.62 | 0 | 0.31 | 1.44 | 0.11 | 0.86 |
| 4.75 | 1.77 | 0.01 | 0.26 | 0.80 | 0.08 | 0.79 |
| 4.85 | 0.58 | 0.06 | 0.22 | 0.47 | 0.09 | 0.78 |
| 4.95 | 0.09 | 0.16 | 0.22 | 0.21 | 0.13 | 0.79 |
| 5.05 | 0.02 | 0.42 | 0.24 | 0.14 | 0.27 | 0.78 |
| 5.15 | 0 | 0.84 | 0.20 | 0.21 | 0.51 | 0.76 |
| 5.25 | 0 | 1.32 | 0.15 | 0.45 | 0.91 | 0.79 |
| 5.35 | 0 | 1.85 | 0.12 | 0.83 | 1.28 | 0.78 |
| 5.45 | 0 | 2.09 | 0.15 | 1.25 | 1.59 | 0.77 |
| 5.55 | 0 | 2.02 | 0.28 | 1.48 | 1.66 | 0.79 |
| 5.65 | 0 | 2.01 | 0.64 | 1.95 | 1.61 | 0.88 |
| 5.75 | 0 | 1.95 | 1.16 | 2.43 | 1.34 | 0.94 |
| 5.85 | 0 | 1.75 | 1.78 | 3.02 | 1.07 | 0.96 |
| 5.95 | 0 | 1.45 | 2.31 | 2.90 | 0.89 | 1.02 |

At 825 K:

| r (Å) | Sb–Sb | Sb–Er | Sb–Bi | Er–Er | Er–Bi | Bi–Bi |
| --- | --- | --- | --- | --- | --- | --- |
| 2.65 | 0 | 0.01 | 0 | 0 | 0 | 0 |
| 2.75 | 0 | 0.59 | 0 | 0 | 0.03 | 0.02 |
| 2.85 | 0 | 3.46 | 0.03 | 0 | 0.27 | 0.20 |
| 2.95 | 0 | 8.79 | 0.18 | 0 | 1.19 | 0.69 |
| 3.05 | 0 | 11.69 | 0.44 | 0 | 2.83 | 1.48 |
| 3.15 | 0 | 11.38 | 0.75 | 0 | 4.14 | 2.16 |
| 3.25 | 0 | 7.58 | 1.01 | 0 | 4.31 | 2.31 |
| 3.35 | 0 | 4.21 | 1.04 | 0 | 3.73 | 2.18 |
| 3.45 | 0 | 2.08 | 1.03 | 0 | 2.86 | 1.93 |
| 3.55 | 0.06 | 0.87 | 1.10 | 0.03 | 2.01 | 1.68 |
| 3.65 | 0.03 | 0.31 | 1.09 | 0.09 | 1.40 | 1.49 |
| 3.75 | 0.22 | 0.10 | 1.18 | 0.30 | 0.95 | 1.32 |
| 3.85 | 0.82 | 0.03 | 1.51 | 0.65 | 0.69 | 1.30 |
| 3.95 | 2.23 | 0.03 | 1.78 | 1.36 | 0.52 | 1.20 |
| 4.05 | 4.34 | 0 | 1.83 | 2.08 | 0.36 | 1.17 |
| 4.15 | 6.89 | 0 | 1.78 | 2.76 | 0.31 | 1.19 |
| 4.25 | 8.45 | 0 | 1.63 | 3.32 | 0.24 | 1.16 |
| 4.35 | 11.68 | 0 | 1.19 | 3.52 | 0.21 | 1.13 |
| 4.45 | 10.86 | 0 | 0.90 | 2.95 | 0.18 | 1.08 |
| 4.55 | 7.07 | 0.01 | 0.61 | 2.16 | 0.18 | 1.01 |
| 4.65 | 4.99 | 0.01 | 0.41 | 1.57 | 0.15 | 0.92 |
| 4.75 | 2.81 | 0.04 | 0.32 | 1.01 | 0.13 | 0.83 |
| 4.85 | 1.40 | 0.10 | 0.24 | 0.59 | 0.18 | 0.80 |
| 4.95 | 0.52 | 0.27 | 0.22 | 0.37 | 0.25 | 0.77 |
| 5.05 | 0.20 | 0.45 | 0.24 | 0.27 | 0.41 | 0.74 |
| 5.15 | 0.09 | 0.92 | 0.18 | 0.32 | 0.64 | 0.72 |
| 5.25 | 0.04 | 1.22 | 0.16 | 0.46 | 0.88 | 0.74 |
| 5.35 | 0 | 1.65 | 0.18 | 0.73 | 1.19 | 0.74 |
| 5.45 | 0 | 1.96 | 0.25 | 1.05 | 1.36 | 0.76 |
| 5.55 | 0 | 1.92 | 0.43 | 1.52 | 1.45 | 0.79 |
| 5.65 | 0 | 2.02 | 0.78 | 1.97 | 1.41 | 0.86 |
| 5.75 | 0 | 1.87 | 1.19 | 2.36 | 1.30 | 0.94 |
| 5.85 | 0 | 1.61 | 1.62 | 2.70 | 1.13 | 1.00 |
| 5.95 | 0 | 1.32 | 1.95 | 2.75 | 0.98 | 1.07 |

At 1000 K:

| r (Å) | Sb–Sb | Sb–Er | Sb–Bi | Er–Er | Er–Bi | Bi–Bi |
| --- | --- | --- | --- | --- | --- | --- |
| 2.65 | 0 | 0.14 | 0 | 0 | 0 | 0 |
| 2.75 | 0 | 1.05 | 0.03 | 0 | 0.04 | 0.06 |
| 2.85 | 0 | 3.47 | 0.11 | 0 | 0.36 | 0.27 |
| 2.95 | 0 | 8.20 | 0.28 | 0 | 1.32 | 0.81 |
| 3.05 | 0 | 10.91 | 0.54 | 0 | 2.76 | 1.56 |
| 3.15 | 0 | 10.34 | 0.89 | 0 | 3.90 | 2.07 |
| 3.25 | 0 | 7.68 | 1.04 | 0 | 4.06 | 2.16 |
| 3.35 | 0 | 4.46 | 0.99 | 0.01 | 3.50 | 1.99 |
| 3.45 | 0 | 2.34 | 0.92 | 0.03 | 2.74 | 1.83 |
| 3.55 | 0.06 | 1.32 | 1.04 | 0.10 | 2.00 | 1.63 |
| 3.65 | 0.20 | 0.68 | 1.05 | 0.21 | 1.43 | 1.44 |
| 3.75 | 0.63 | 0.42 | 1.22 | 0.51 | 0.98 | 1.39 |
| 3.85 | 1.20 | 0.16 | 1.42 | 0.89 | 0.73 | 1.28 |
| 3.95 | 2.35 | 0.07 | 1.63 | 1.24 | 0.52 | 1.27 |
| 4.05 | 3.64 | 0.03 | 1.73 | 2.09 | 0.42 | 1.30 |
| 4.15 | 6.06 | 0.02 | 1.64 | 2.66 | 0.36 | 1.22 |
| 4.25 | 8.43 | 0 | 1.51 | 2.96 | 0.30 | 1.24 |
| 4.35 | 8.71 | 0.01 | 1.23 | 3.01 | 0.28 | 1.18 |
| 4.45 | 8.84 | 0 | 1.03 | 2.62 | 0.25 | 1.13 |
| 4.55 | 7.80 | 0 | 0.71 | 2.31 | 0.25 | 1.02 |
| 4.65 | 6.15 | 0.03 | 0.54 | 1.63 | 0.25 | 0.93 |
| 4.75 | 3.95 | 0.08 | 0.39 | 1.15 | 0.26 | 0.87 |
| 4.85 | 2.40 | 0.12 | 0.30 | 0.76 | 0.29 | 0.80 |
| 4.95 | 1.38 | 0.31 | 0.27 | 0.53 | 0.39 | 0.74 |
| 5.05 | 0.52 | 0.50 | 0.19 | 0.40 | 0.51 | 0.68 |
| 5.15 | 0.19 | 0.82 | 0.18 | 0.36 | 0.69 | 0.66 |
| 5.25 | 0.11 | 1.24 | 0.16 | 0.45 | 0.92 | 0.68 |
| 5.35 | 0 | 1.44 | 0.21 | 0.66 | 1.08 | 0.68 |
| 5.45 | 0.01 | 1.67 | 0.31 | 0.98 | 1.19 | 0.71 |
| 5.55 | 0.01 | 1.90 | 0.52 | 1.41 | 1.32 | 0.78 |
| 5.65 | 0 | 1.98 | 0.80 | 1.77 | 1.29 | 0.87 |
| 5.75 | 0 | 1.76 | 1.13 | 2.29 | 1.20 | 0.95 |
| 5.85 | 0 | 1.42 | 1.51 | 2.51 | 1.11 | 1.04 |
| 5.95 | 0 | 1.30 | 1.74 | 2.70 | 0.96 | 1.09 |

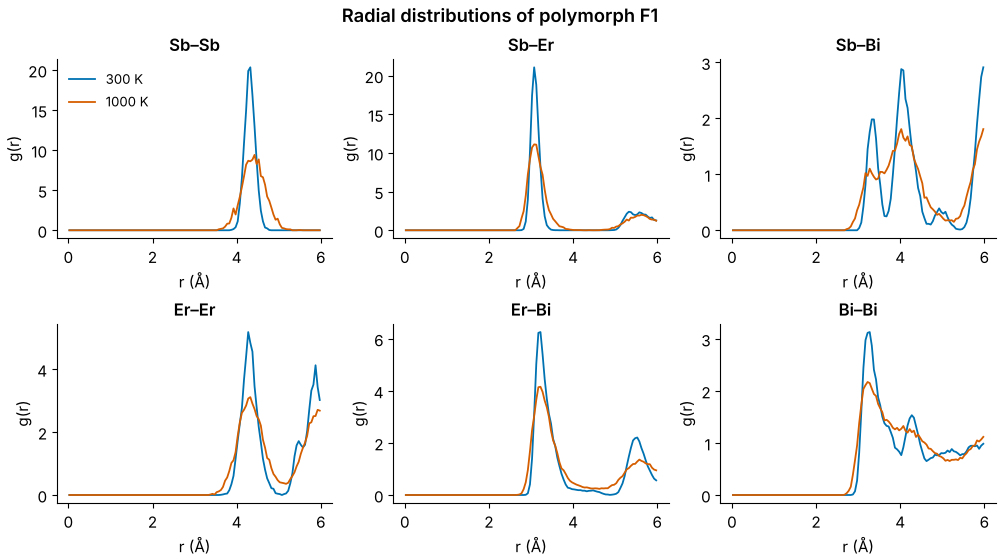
The radial distribution of each pair of elements in polymorph F1, at 300 and 1000 K.

The number of neighbours is the integral of 4πr²ρ g(r) out to the minimum after the first peak, on the finer steps. A peak under 0.8 doesn't count, and a pair is left out unless g(r), smoothed, then falls to under 1 and under 0.6 of the peak within the range gathered.

| T (K) | Pair | Peak (Å) | Height | Minimum (Å) | Of the second round the first | Of the first round the second |
| --- | --- | --- | --- | --- | --- | --- |
| 300 | Sb–Sb | 4.33 | 20.3 | 4.95 | 4.00 | 4.00 |
| 475 | Sb–Sb | 4.33 | 15.6 | 5.10 | 4.00 | 4.00 |
| 650 | Sb–Sb | 4.33 | 13.5 | 5.20 | 4.00 | 4.00 |
| 825 | Sb–Sb | 4.33 | 12.0 | 5.40 | 4.00 | 4.00 |
| 1000 | Sb–Sb | 4.42 | 9.4 | 5.70 | 4.00 | 4.00 |
| 300 | Sb–Er | 3.08 | 21.1 | 3.80 | 5.00 | 1.67 |
| 475 | Sb–Er | 3.08 | 16.8 | 3.80 | 5.00 | 1.67 |
| 650 | Sb–Er | 3.08 | 14.1 | 4.00 | 5.00 | 1.67 |
| 825 | Sb–Er | 3.08 | 12.5 | 4.35 | 5.00 | 1.67 |
| 1000 | Sb–Er | 3.08 | 11.1 | 4.55 | 5.00 | 1.67 |
| 300 | Sb–Bi | 3.33 | 2.0 | 3.70 | 2.03 | 0.25 |
| 475 | Sb–Bi | 3.33 | 1.5 | 3.70 | 2.03 | 0.25 |
| 825 | Sb–Bi | 4.03 | 1.9 | 5.25 | 8.69 | 1.09 |
| 300 | Er–Er | 4.28 | 5.2 | 5.10 | 4.33 | 4.33 |
| 475 | Er–Er | 4.33 | 4.5 | 5.10 | 4.34 | 4.34 |
| 650 | Er–Er | 4.38 | 3.9 | 5.10 | 4.34 | 4.34 |
| 825 | Er–Er | 4.38 | 3.5 | 5.10 | 4.34 | 4.34 |
| 1000 | Er–Er | 4.33 | 3.1 | 5.15 | 4.34 | 4.34 |
| 300 | Er–Bi | 3.23 | 6.3 | 4.90 | 8.33 | 3.13 |
| 475 | Er–Bi | 3.23 | 5.5 | 4.85 | 8.33 | 3.12 |
| 650 | Er–Bi | 3.23 | 5.0 | 4.80 | 8.30 | 3.11 |
| 825 | Er–Bi | 3.28 | 4.3 | 4.75 | 8.23 | 3.09 |
| 1000 | Er–Bi | 3.23 | 4.2 | 4.65 | 8.07 | 3.03 |
| 300 | Bi–Bi | 3.28 | 3.1 | 4.00 | 5.78 | 5.78 |
| 475 | Bi–Bi | 3.28 | 2.9 | 4.80 | 10.07 | 10.07 |
| 650 | Bi–Bi | 3.23 | 2.5 | 5.45 | 13.61 | 13.61 |
| 825 | Bi–Bi | 3.23 | 2.4 | 5.20 | 12.02 | 12.02 |
| 1000 | Bi–Bi | 3.23 | 2.2 | 5.20 | 11.86 | 11.86 |

## Vibrational spectra

Each element's spectrum is the power of the Fourier transform of its velocities, in overlapping windows of 4 ps, with the frequencies corrected for the time step. For comparison the 1152 harmonic modes of the same box were found at 0 K by finite displacements, up to 4.4 THz, and none is imaginary beyond 0.3i THz. The difference between the two is from expansion and anharmonic motion.

The spectrum of Sb in 1/THz, smoothed by a Gaussian of σ = 0.15 THz, up to 4.9 THz and without the empty rows:

| THz | Harmonic | 300 K | 475 K | 650 K | 825 K | 1000 K |
| --- | --- | --- | --- | --- | --- | --- |
| 0.12 | 0.004 | 0.002 | 0.002 | 0.007 | 0.005 | 0.009 |
| 0.38 | 0.007 | 0.008 | 0.009 | 0.017 | 0.017 | 0.025 |
| 0.62 | 0.018 | 0.024 | 0.024 | 0.032 | 0.038 | 0.050 |
| 0.88 | 0.037 | 0.045 | 0.045 | 0.050 | 0.063 | 0.075 |
| 1.12 | 0.059 | 0.068 | 0.069 | 0.070 | 0.091 | 0.108 |
| 1.38 | 0.073 | 0.095 | 0.106 | 0.110 | 0.135 | 0.158 |
| 1.62 | 0.115 | 0.142 | 0.164 | 0.173 | 0.189 | 0.208 |
| 1.88 | 0.200 | 0.197 | 0.214 | 0.227 | 0.239 | 0.232 |
| 2.12 | 0.222 | 0.223 | 0.233 | 0.241 | 0.255 | 0.237 |
| 2.38 | 0.229 | 0.220 | 0.233 | 0.235 | 0.245 | 0.244 |
| 2.62 | 0.214 | 0.229 | 0.239 | 0.248 | 0.246 | 0.255 |
| 2.88 | 0.240 | 0.253 | 0.252 | 0.254 | 0.246 | 0.259 |
| 3.12 | 0.288 | 0.237 | 0.252 | 0.243 | 0.243 | 0.258 |
| 3.38 | 0.234 | 0.210 | 0.244 | 0.246 | 0.262 | 0.286 |
| 3.62 | 0.209 | 0.232 | 0.287 | 0.355 | 0.371 | 0.367 |
| 3.88 | 0.219 | 0.475 | 0.518 | 0.552 | 0.491 | 0.405 |
| 4.12 | 0.812 | 0.704 | 0.592 | 0.488 | 0.393 | 0.313 |
| 4.38 | 0.744 | 0.443 | 0.303 | 0.215 | 0.184 | 0.177 |
| 4.62 | 0.071 | 0.100 | 0.079 | 0.071 | 0.078 | 0.093 |
| 4.88 | 0.001 | 0.022 | 0.030 | 0.035 | 0.046 | 0.053 |

The spectrum of Er in 1/THz, smoothed by a Gaussian of σ = 0.15 THz, up to 4.9 THz and without the empty rows:

| THz | Harmonic | 300 K | 475 K | 650 K | 825 K | 1000 K |
| --- | --- | --- | --- | --- | --- | --- |
| 0.12 | 0.006 | 0.003 | 0.004 | 0.010 | 0.009 | 0.019 |
| 0.38 | 0.012 | 0.016 | 0.017 | 0.029 | 0.033 | 0.050 |
| 0.62 | 0.037 | 0.048 | 0.050 | 0.064 | 0.078 | 0.103 |
| 0.88 | 0.078 | 0.095 | 0.100 | 0.113 | 0.139 | 0.167 |
| 1.12 | 0.129 | 0.161 | 0.166 | 0.176 | 0.212 | 0.233 |
| 1.38 | 0.202 | 0.240 | 0.244 | 0.252 | 0.275 | 0.283 |
| 1.62 | 0.276 | 0.296 | 0.297 | 0.308 | 0.311 | 0.308 |
| 1.88 | 0.316 | 0.322 | 0.314 | 0.331 | 0.331 | 0.311 |
| 2.12 | 0.326 | 0.330 | 0.321 | 0.330 | 0.328 | 0.307 |
| 2.38 | 0.343 | 0.305 | 0.307 | 0.304 | 0.306 | 0.319 |
| 2.62 | 0.282 | 0.279 | 0.291 | 0.291 | 0.308 | 0.337 |
| 2.88 | 0.257 | 0.299 | 0.314 | 0.328 | 0.332 | 0.337 |
| 3.12 | 0.315 | 0.345 | 0.367 | 0.362 | 0.340 | 0.314 |
| 3.38 | 0.387 | 0.367 | 0.382 | 0.339 | 0.299 | 0.260 |
| 3.62 | 0.401 | 0.325 | 0.306 | 0.267 | 0.224 | 0.196 |
| 3.88 | 0.299 | 0.238 | 0.213 | 0.196 | 0.165 | 0.145 |
| 4.12 | 0.193 | 0.168 | 0.143 | 0.127 | 0.113 | 0.098 |
| 4.38 | 0.127 | 0.090 | 0.071 | 0.061 | 0.060 | 0.059 |
| 4.62 | 0.011 | 0.026 | 0.027 | 0.030 | 0.034 | 0.038 |
| 4.88 | 0.000 | 0.011 | 0.015 | 0.019 | 0.024 | 0.026 |

The spectrum of Bi in 1/THz, smoothed by a Gaussian of σ = 0.15 THz, up to 4.9 THz and without the empty rows:

| THz | Harmonic | 300 K | 475 K | 650 K | 825 K | 1000 K |
| --- | --- | --- | --- | --- | --- | --- |
| 0.12 | 0.015 | 0.012 | 0.018 | 0.031 | 0.045 | 0.105 |
| 0.38 | 0.030 | 0.056 | 0.067 | 0.102 | 0.132 | 0.203 |
| 0.62 | 0.142 | 0.175 | 0.189 | 0.237 | 0.268 | 0.316 |
| 0.88 | 0.312 | 0.327 | 0.332 | 0.367 | 0.374 | 0.379 |
| 1.12 | 0.418 | 0.430 | 0.425 | 0.427 | 0.421 | 0.400 |
| 1.38 | 0.468 | 0.466 | 0.464 | 0.440 | 0.421 | 0.391 |
| 1.62 | 0.460 | 0.436 | 0.433 | 0.419 | 0.396 | 0.367 |
| 1.88 | 0.384 | 0.394 | 0.386 | 0.391 | 0.386 | 0.350 |
| 2.12 | 0.367 | 0.373 | 0.364 | 0.364 | 0.364 | 0.327 |
| 2.38 | 0.362 | 0.333 | 0.336 | 0.317 | 0.315 | 0.290 |
| 2.62 | 0.292 | 0.290 | 0.291 | 0.260 | 0.253 | 0.237 |
| 2.88 | 0.254 | 0.238 | 0.223 | 0.196 | 0.186 | 0.177 |
| 3.12 | 0.185 | 0.166 | 0.157 | 0.143 | 0.134 | 0.129 |
| 3.38 | 0.118 | 0.114 | 0.116 | 0.106 | 0.097 | 0.090 |
| 3.62 | 0.094 | 0.083 | 0.081 | 0.072 | 0.064 | 0.059 |
| 3.88 | 0.067 | 0.049 | 0.045 | 0.042 | 0.039 | 0.038 |
| 4.12 | 0.018 | 0.021 | 0.022 | 0.023 | 0.025 | 0.025 |
| 4.38 | 0.005 | 0.010 | 0.012 | 0.014 | 0.017 | 0.017 |
| 4.62 | 0.000 | 0.006 | 0.008 | 0.009 | 0.012 | 0.013 |
| 4.88 | 0.000 | 0.004 | 0.005 | 0.007 | 0.008 | 0.009 |

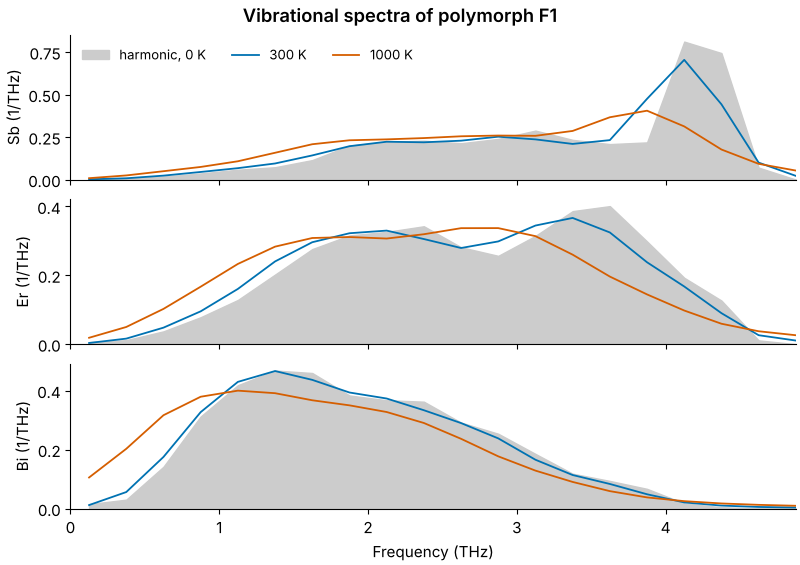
Each element's vibrational spectrum in polymorph F1, from its velocities at 300 and 1000 K, over the harmonic spectrum of the same box at 0 K (grey). Each curve has an area of 1.

Each element's mean frequency is the first moment of its spectrum before smoothing, from 0.2 THz to a quarter above the highest harmonic mode. Broad tails count in it, so it can rise while the peaks fall. The table has it in THz, with the error from the scatter between parts of the run, and its change from the harmonic one.

| Element | Harmonic | 300 K | 475 K | 650 K | 825 K | 1000 K |
| --- | --- | --- | --- | --- | --- | --- |
| Sb | 3.32 | 3.25 ± 0.03 (−2.1%) | 3.17 ± 0.03 (−4.5%) | 3.10 ± 0.02 (−6.5%) | 3.03 ± 0.02 (−8.8%) | 2.96 ± 0.03 (−10.9%) |
| Er | 2.71 | 2.63 ± 0.01 (−2.9%) | 2.61 ± 0.02 (−3.8%) | 2.55 ± 0.01 (−6.1%) | 2.48 ± 0.01 (−8.7%) | 2.41 ± 0.01 (−11.2%) |
| Bi | 1.94 | 1.91 ± 0.01 (−1.7%) | 1.90 ± 0.01 (−2.3%) | 1.83 ± 0.01 (−5.5%) | 1.80 ± 0.01 (−7.1%) | 1.74 ± 0.01 (−10.5%) |
